# Polymorphs under pressure: TbPrHf2F14, polymorph S42

DFT here is VASP in r²SCAN+rVV10.

The nominal charges in TbPrHf2F14 are Tb +3, Pr +3, Hf +4 and F -1.

## The polymorphs of TbPrHf2F14 under pressure

Pressure favours the denser polymorph, since its free energy rises at a rate equal to its volume. All are counted from S42, which has the lowest free energy at 300 K among those calculated in DFT, though it need not have the lowest static energy. To first order, one that lies ΔF above it and differs in volume by ΔV overtakes it at P = −ΔF/ΔV, where one GPa times one Å³ is 6.2415 meV. The static energy ΔE gives a second estimate, without vibrations or the orderings' entropy.

No new runs are needed for this. A static energy is that of the polymorph's lowest state, as it was relaxed for the ranking in r²SCAN+rVV10, with the 4f shell of Pr and Tb in the core, with no spin–orbit coupling, and a volume is the mean over its states by their shares at 300 K. The free energies are those of the polymorphs' ranking, which adds the learned potential's harmonic vibrations and the orderings' entropy to DFT's energies. A relaxation settles a volume only roughly, so a ΔV within a chosen 0.5%, here 0.064 Å³/atom, is taken to leave the crossing unresolved.

| polymorph | volume (Å³/atom) | ΔV (Å³/atom) | ΔF at 300 K (meV/atom) | static ΔE (meV/atom) | crossing at 300 K (GPa) | static crossing (GPa) |
| --- | --- | --- | --- | --- | --- | --- |
| S42 | 12.801 | 0.000 | 0.00 | 0.00 | — | — |
| S48 | 12.790 | -0.011 | +0.10 | -0.41 | unresolved | unresolved |
| S51 | 12.735 | -0.066 | +1.88 | +3.29 | 4.56 | 7.99 |
| F2 | 13.767 | +0.966 | +5.29 | +6.04 | none | none |
| F1 | 15.404 | +2.603 | +6.15 | +13.96 | none | none |
| S61 | 12.217 | -0.584 | +6.77 | -0.07 | 1.86 | already lower |
| S71 | 13.427 | +0.626 | +8.08 | +9.12 | none | none |
| S94 | 13.027 | +0.226 | +10.17 | +8.52 | none | none |
| S19 | 15.677 | +2.876 | +12.72 | +21.63 | none | none |
| S113 | 13.887 | +1.086 | +13.26 | +15.64 | none | none |
| S55 | 15.383 | +2.582 | +15.42 | +23.22 | none | none |
| S52 | 15.396 | +2.595 | +15.98 | +23.02 | none | none |
| S54 | 15.611 | +2.810 | +16.87 | +24.73 | none | none |
| S110 | 15.374 | +2.573 | +18.48 | +29.22 | none | none |
| S160 | 15.287 | +2.486 | +19.50 | +29.68 | none | none |

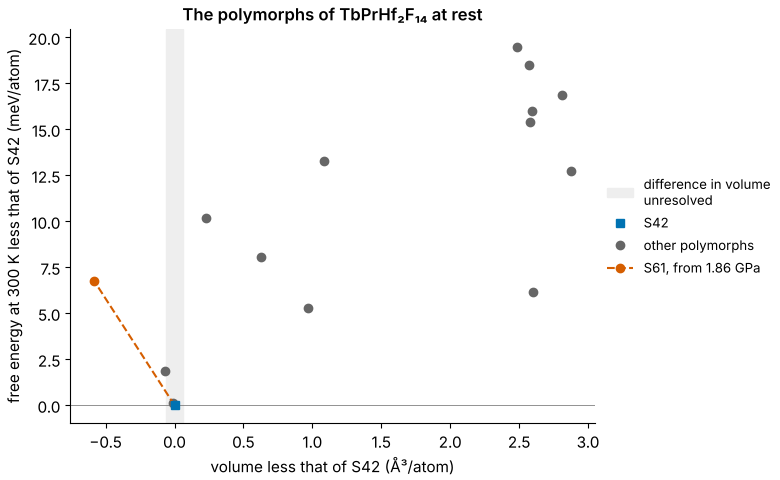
Each polymorph's free energy at 300 K against its static volume, both counted from those of S42. Pressure favours the points to the left. A dashed line leads to each polymorph that takes over, and its steepness is proportional to the pressure at which it does.

First order neglects that two polymorphs may compress differently, so it holds only at a pressure that is small beside the bulk modulus. That of S42 is 46.4 GPa, and the order is followed to a fifth of it, 9.3 GPa. At 300 K, S61 takes over from S42 at 6.77/(0.584 × 6.2415) = 1.86 GPa. Moving their difference in volume by 0.064 either way makes that 1.67 to 2.09 GPa, and each meV per atom of error in their free energies moves it by 0.27 GPa. Allowing for a volume that is up to 0.064 Å³/atom smaller than calculated, S48 might overtake S42 below 1.86 GPa.

### How far to trust it

The thermal terms are the learned potential's and harmonic, which is poor for a polymorph with soft modes, and nothing here measures their error. The volumes are static ones at rest, so thermal expansion is left out. Only polymorphs that were calculated in DFT are compared, so a denser one that is high at rest would be missed, and so would decomposition into other compounds.
